# The statistical mechanics of Zr5Po4F12

The nominal charges in Zr5Po4F12 are Zr +4, Po -2 and F -1. This works out the orderings within each of its polymorphs, which polymorph is lowest at each temperature, and whether it would split into other compounds. These energies come from the open learned potential PET-MAD (pet-mad-s v1.6.0), an open potential that learned r²SCAN, not from DFT, and are for static structures at zero pressure. Heights are in meV per atom above the lowest state that the search found. A structure is given by its space group, its conventional cell in Å and degrees, and one atom of each site, with its Wyckoff position and fractional coordinates. Wave vectors and meshes refer to the primitive cell that was calculated, which isn't always the one printed. An atom's neighbours are those within 1.2 times the distance of its nearest, with each distance scaled by the two atoms' covalent radii, and any within the sum of those radii.

## Exchanges

The energy in eV to exchange two atoms and relax, from the cheapest to the dearest exchange tried:
In S1, in a cell of 42 atoms: F with Po, 0.78 to 3.80.
In S2, in a cell of 42 atoms: F with Po, 0.90 to 2.87.
In S3, in a cell of 42 atoms: F with Po, 0.74 to 3.44.
In S4, in a cell of 42 atoms: F with Po, 0.78 to 2.98.
In S5, in a cell of 42 atoms: F with Po, 0.65 to 3.08.
In S6, in a cell of 42 atoms: F with Po, 0.63 to 4.05.
In S7, in a cell of 42 atoms: F with Po, 0.76 to 3.08.
In S8, in a cell of 42 atoms: F with Po, 1.52 to 3.75.
In S9, in a cell of 42 atoms: F with Po, 1.92 to 3.30.
In S10, in a cell of 42 atoms: F with Po, 0.83 to 2.94.
In S11, in a cell of 42 atoms: F with Po, 0.81 to 3.17.
In S12, in a cell of 42 atoms: F with Po, 1.45 to 3.79.

## Competing phases

44 phases of these elements were relaxed in the same potential. They are known or predicted structures, some with an element swapped. The lowest mixture of them with the composition Zr5Po4F12, by shares of the atoms, with formation energies in eV per atom:
0.2857 of ZrPo2 (P-3m1), -0.6910
0.7143 of ZrF4 (P42/m), -4.0139
The mixture's formation energy is -3.0645 and that of the lowest state of Zr5Po4F12 is -2.9909 eV per atom, so the crystal lies 73.7 meV/atom above the mixture at 0 K, without zero-point energy. At 0 K in this potential, Zr5Po4F12 is unstable against decomposition into ZrPo2 and ZrF4. A competing phase that the list lacks would raise that height.

Other phases, with the space group that each started in, its formation energy in eV per atom and its height in meV per atom above that mixture's plane, which isn't unique, as the mixture has fewer phases than elements:
ZrPo3 (P21/m) -0.582, 0
ZrF4 (P21/c) -4.013, +1
ZrF4 (C2/c) -4.005, +9
ZrPo4 (P4/mcc) -0.482, +34
ZrPo3 (Cmcm) -0.524, +57
ZrPo5 (Cmcm) -0.410, +62
Zr5Po8 (C2/m) -0.693, +65
Zr2Po3 (P21/m) -0.697, +82
Zr2Po3 (P-1) -0.685, +94
Zr2Po3 (R-3) -0.675, +104
Zr3Po4 (C2/m) -0.674, +141
Zr5Po6 (P-3m1) -0.648, +202
ZrPo (P4/nmm) -0.686, +223
Zr8Po9 (P4/nmm) -0.621, +249
Po (P3221) 0.000, +254
Po (Pm-3m) 0.012, +266
Po (C2/m) 0.013, +267
Po (R-3m) 0.013, +267
ZrPo (Pnma) -0.614, +295
Zr5Po4 (I4/m) -0.633, +350
Zr3Po2 (I4/mmm) -0.565, +475
Zr2Po (C2/m) -0.484, +644
ZrF (R-3m) -2.451, +645
Zr2Po (C2/m) -0.430, +698
Zr7Po4 (P21/c) -0.373, +716
ZrPoF8 (P21/c) -3.045, +838
Zr3Po (I-4) -0.330, +907
Zr8Po (I4/mmm) -0.126, +1293
Po4F15 (R-3c) -2.172, +1533
Zr (Ibam) 0.000, +1565
PoF4 (P212121) -2.177, +1575
Zr (P63/mmc) 0.011, +1576
PoF4 (I41/amd) -2.155, +1597
Zr (Fm-3m) 0.060, +1625
Zr (Im-3m) 0.115, +1680
PoF6 (R-3) -1.809, +2193
PoF6 (Pnma) -1.807, +2194
PoF6 (C2/m) -1.805, +2196
F2 (C2/c) 0.000, +4626
F2 (C2/m) 0.002, +4628
F2 (Cmce) 0.003, +4629

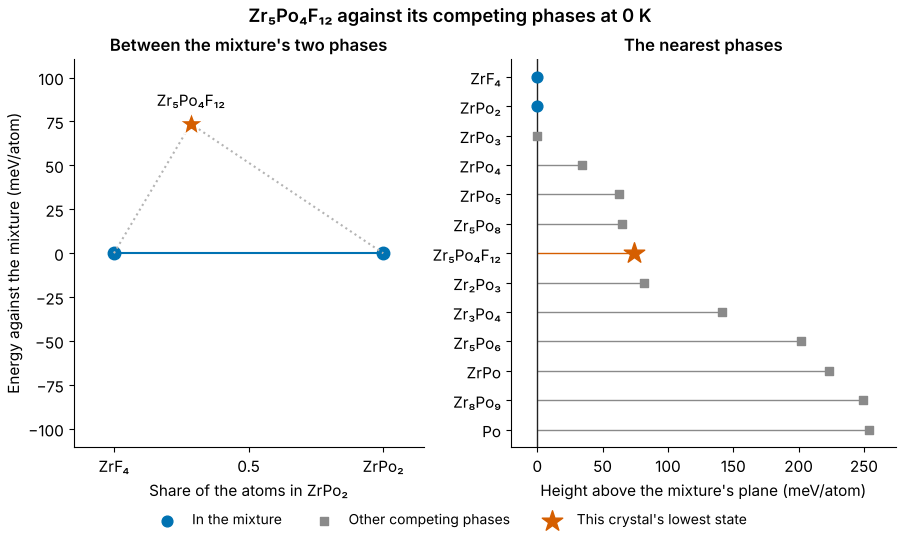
At 0 K the lowest state of Zr5Po4F12 lies 73.7 meV/atom above the lowest mixture of the competing phases that were tried, which by shares of the atoms is 71% ZrF4 and 29% ZrPo2. On the right, the lowest form of each nearby phase is set against a plane through the mixture's energies. With fewer phases than elements that plane isn't unique, so the other phases' heights depend on its choice.

## The polymorphs against temperature

A polymorph is one ordered structure, or one framework with all its orderings, and states of nearly the same structure count as one. Its free energy is its static energy, with the free energy of its own orderings if it has any, plus harmonic vibrations, which for a framework are interpolated between those of up to three orderings. The symmetry copies of a framework's lowest ordering don't count as entropy in it. Polymorphs don't mix: at each temperature the crystal takes the one of lowest free energy. The harmonic estimate flatters floppy frameworks, above all when hot, and knows nothing of melting. Orderings are worked out for only a few frameworks at most, so any other polymorph has no entropy of mixing, and its free energy is an upper bound.

The polymorphs in order of free energy at 300 K, with the space group (at a tolerance of its own, so it can differ from the other tables') and the volume in Å³/atom of the lowest state, and the energy in meV per atom above the products: static, and then the free energy at 100, 300, 600 and 900 K:
S12, P1, 23.23: +78.4; +76.1, +70.7, +62.2, +55.7 (soft modes, so its free energy is rough)
S1, P1, 19.93: +73.7; +73.0, +72.0, +70.1, +70.2
S4, P1, 20.26: +74.8; +74.5, +73.0, +70.5, +69.9 (its lowest state is S3)
S23, P1, 23.76: +81.6; +79.1, +73.4, +64.4, +57.5 (soft modes, so its free energy is rough)
S2, P1, 19.94: +74.2; +74.2, +73.5, +72.2, +73.0
S18, P1, 23.42: +80.7; +78.7, +73.9, +66.3, +60.7 (soft modes, so its free energy is rough)
S8, P1, 20.26: +76.2; +75.7, +74.4, +72.2, +72.1
S7, P1, 20.26: +76.1; +75.8, +74.8, +73.0, +73.2
S6, P1, 20.31: +76.0; +75.5, +74.8, +73.5, +74.1
S55, P1, 23.82: +86.5; +83.0, +75.8, +64.4, +55.0 (soft modes, so its free energy is rough)
S14, P1, 20.01: +79.3; +78.3, +76.5, +73.3, +72.1
S15, P1, 19.99: +79.7; +79.0, +77.7, +75.4, +75.1
S53, P1, 23.39: +86.3; +83.8, +77.7, +68.3, +60.9 (soft modes, so its free energy is rough)
S16, P1, 20.41: +79.8; +79.1, +78.0, +75.9, +75.7
S74, P1, 22.77: +89.8; +86.0, +78.9, +67.5, +58.0 (soft modes, so its free energy is rough)
S143, P1, 24.48: +95.0; +90.5, +81.2, +66.6, +54.1 (soft modes, so its free energy is rough)
S134, P1, 23.38: +94.6; +90.6, +82.5, +69.6, +58.7 (soft modes, so its free energy is rough)
S68, P1, 22.87: +88.5; +86.2, +82.7, +76.7, +72.7 (vibrations borrowed from the most alike state)
S156, P1, 24.89: +96.2; +91.8, +82.8, +68.7, +56.6 (soft modes, so its free energy is rough)
S189, P1, 24.68: +98.6; +93.9, +84.3, +69.2, +56.1 (soft modes, so its free energy is rough)
S190, P1, 23.84: +98.8; +94.1, +84.7, +69.8, +56.9 (soft modes, so its free energy is rough)
S227, P1, 23.89: +101.5; +95.6, +84.8, +67.5, +52.1 (soft modes, so its free energy is rough)
S221, P1, 23.09: +101.0; +95.1, +85.0, +68.5, +53.9 (soft modes, so its free energy is rough)
S225, P1, 23.83: +101.4; +96.2, +86.5, +71.0, +57.5 (soft modes, so its free energy is rough)
S351, P1, 25.93: +109.0; +103.0, +91.3, +72.9, +56.5 (soft modes, so its free energy is rough)
S374, P1, 25.14: +110.5; +104.1, +92.5, +73.9, +57.4 (soft modes, so its free energy is rough)

Would Zr5Po4F12 split into other compounds? At each temperature in K, its lowest polymorph, that polymorph's free energy in meV per atom above the products', so that it splits where this is positive, and the reaction:
0 (static): S1, +73.7; Zr5Po4F12 → 2 ZrPo2 + 3 ZrF4
100: S1, +73.0; Zr5Po4F12 → 2 ZrPo2 + 3 ZrF4
200: S1, +72.6; Zr5Po4F12 → 2 ZrPo2 + 3 ZrF4
300: S12, +70.7; Zr5Po4F12 → 2 ZrPo2 + 3 ZrF4
450: S12, +66.5; Zr5Po4F12 → 2 ZrPo2 + 3 ZrF4
600: S12, +62.2; Zr5Po4F12 → 2 ZrPo2 + 3 ZrF4
750: S12, +58.6; Zr5Po4F12 → 2 ZrPo2 + 3 ZrF4
900: S227, +52.1; Zr5Po4F12 → 2 ZrPo2 + 3 ZrF4

In this potential, at 100, 200, 300, 450, 600, 750 and 900 K Zr5Po4F12 is unstable, and would split into ZrF4 and ZrPo2. The products are the lowest mixture of the competing phases at each temperature, as ordered harmonic solids or ideal gases at 1 bar. There are no liquids, so a temperature at which a gas appears is rough. They form no solid solutions, which flatters a hot crystal. Nothing here says how fast it would split. Among the products at 0 K, ZrPo2 came from a known structure with an element swapped.

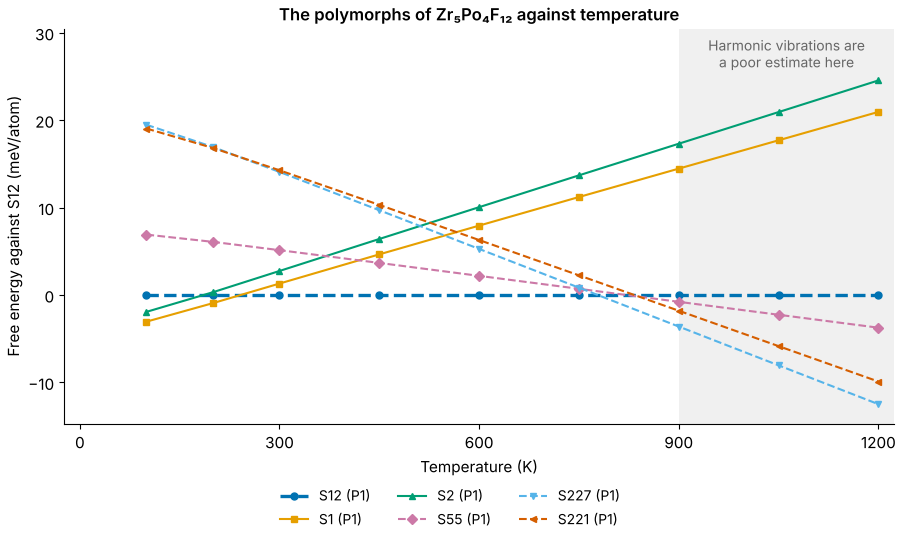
The free energies of the 6 polymorphs that come nearest to the lowest at some temperature up to 900 K, each with harmonic vibrations and any orderings of its own. The lowest is S1 from 100 to 200 K, S12 from 300 to 750 K and S227 at 900 K. The next is S1 at 300 K, 1.3 meV/atom higher, and S221 at 900 K, 1.8 meV/atom higher. Dashed lines are rough: S12, S55, S227 and S221 owe much to soft modes, where the harmonic estimate is poor.

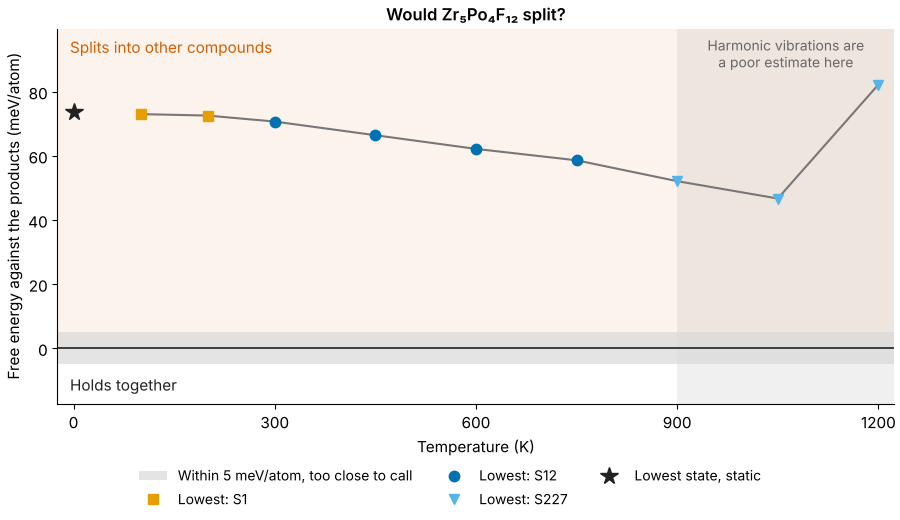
The free energy of the lowest polymorph against the lowest products at each temperature, in the learned potential with harmonic vibrations on both sides. It lies at +70.7 meV/atom at 300 K and +52.1 at 900 K. S12 and S227 owe much to soft modes, where the harmonic estimate is poor. The products are ZrF4 and ZrPo2 at 300 K, and the same at 900 K. By 1200 K they are ZrPo2 and ZrF4 gas. They form no solid solutions, and nothing is allowed to melt.
